# The electronic structure of Si4SnPbO12, state by state (part 2 of 2)

The nominal charges in Si4SnPbO12 are Si +4, Sn +4, Pb +4 and O -2. A search with a learned interatomic potential found its low states, of which a few were chosen to stand for the rest. The states were relaxed in DFT (VASP 6.6.1, r²SCAN+rVV10, PAW, a cutoff of 600 eV, no spin-orbit coupling and no U), keeping their symmetry. They were picked by the potential's energies, as the lowest states of the close polymorphs and of some unlike ones, with samples of the orderings, so some low states are left out. The relaxations used a coarser k-mesh than the final energies and bands. A structure is given by its space group, its conventional cell in Å and degrees, and one atom of each site, with its Wyckoff position and fractional coordinates. Wave vectors and meshes refer to the primitive cell that was calculated, which isn't always the one printed. An atom's neighbours are those within 1.2 times the distance of its nearest, with each distance scaled by the two atoms' covalent radii, and any within the sum of those radii.

F3-1, one ordering of polymorph F3, has 36 atoms in the cell that was calculated.
Its relaxation, from the learned potential's structure, with the volume in Å³/atom, the pressure in GPa, the largest force in eV/Å and the energy in meV/atom above the last step's:
12.125 +2.99 0.434 +2.87
12.236 -0.11 0.140 +0.42
12.342 -0.75 0.135 +0.91
12.295 +0.06 0.065 +0.16
12.275 +0.09 0.052 +0.14
12.274 +0.01 0.007 0.00
Relaxed:
P2/c; a 9.274, b 8.946, c 5.326, α 90.0, β 90.2, γ 90.0
Si 4g 0.796 0.583 0.411
Si 4g 0.302 0.915 0.601
Sn 2f 0.500 0.389 0.250
Pb 2e 0.000 0.880 0.250
O 4g 0.839 0.244 0.918
O 4g 0.354 0.256 0.104
O 4g 0.123 0.924 0.592
O 4g 0.617 0.432 0.923
O 4g 0.146 0.496 0.842
O 4g 0.643 0.997 0.152
Si has 4 O at 1.60–1.66 Å; Sn has 6 O at 1.96–2.14 Å; Pb has 6 O at 2.07–2.26 Å.
By those neighbours, the Si polyhedra share corners with one another and form chains; the Sn polyhedra share edges with one another and form chains; the Pb polyhedra share edges with one another and form chains. All the bonds between cations and anions together form a three-dimensional network.

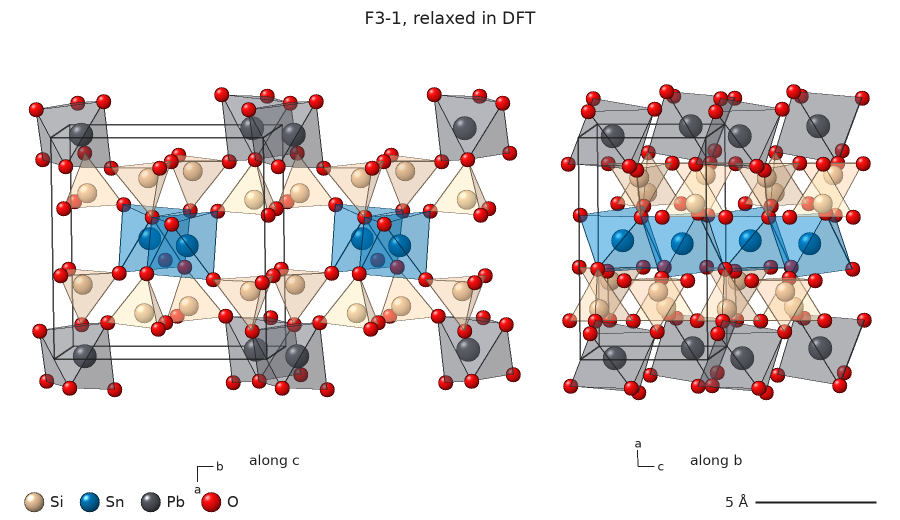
F3-1, relaxed in DFT, seen along c (left) and along b (right), with its conventional cell outlined. Polyhedra are drawn round Si, Sn and Pb.

Volume 12.27 Å³/atom. Energy +19.2 meV/atom above DFT's lowest, where the learned potential had +6.2 above its own lowest of these.
On the final k-mesh, 5×3×3, the largest force is 0.009 eV/Å.
The gap is 2.54 eV, and the smallest direct one 2.55 eV.
The valence top lies at k = (0.000, 0.333, 0.000) in the calculated cell's axes, and is 98% O p. Its inverse masses along x, y and z are 0.02, 0.07 and 0.70 per electron mass.
The conduction bottom lies at k = (0.000, 0.000, 0.000) in the calculated cell's axes, and is 39% Pb s, 36% O p, 15% O s and 3% Si s. Its inverse masses along x, y and z are 1.36, 1.28 and 1.29 per electron mass.
The relaxation and the bands in r²SCAN+rVV10 took 2636 s on 16 CPU cores (Intel(R) Xeon(R) Processor).
In our DFT code, on that code's own k-mesh, r²SCAN without rVV10 gives a gap of 2.56 eV and the hybrid with 24.6% exact exchange 4.73 eV. That share is 1/ε∞, with ε∞ = 4.07 from r²SCAN's linear response for F1-1, since this one's own ε∞ wasn't calculated. Adding the shift gives 4.71 eV.
The density of states per eV and atom, smeared by 0.1 eV, against the energy in eV from the valence top. An orbital's share counts only what lies in the atoms' spheres. Energies with no states are left out. Columns: total, O p, Si p, Pb s.
-8.0: 0.29 0.13 0.01 0.03
-7.8: 0.22 0.10 0.01 0.02
-7.6: 0.14 0.06 0.01 0.02
-7.4: 0.29 0.14 0.02 0.03
-7.2: 0.26 0.12 0.02 0.02
-7.0: 0.14 0.07 0.01 0.01
-6.8: 0.12 0.06 0.01 0.01
-6.6: 0.12 0.06 0.01 0.00
-6.4: 0.13 0.07 0.01 0.00
-6.2: 0.13 0.07 0.02 0.00
-6.0: 0.21 0.12 0.03 0.00
-5.8: 0.24 0.14 0.03 0.00
-5.6: 0.38 0.22 0.05 0.00
-5.4: 0.42 0.25 0.06 0.00
-5.2: 0.47 0.28 0.06 0.00
-5.0: 0.47 0.27 0.05 0.00
-4.8: 0.37 0.22 0.04 0.00
-4.6: 0.47 0.27 0.04 0.00
-4.4: 0.45 0.26 0.04 0.00
-4.2: 0.39 0.23 0.03 0.00
-4.0: 0.31 0.18 0.02 0.00
-3.8: 0.32 0.19 0.02 0.00
-3.6: 0.37 0.22 0.02 0.00
-3.4: 0.48 0.28 0.03 0.00
-3.2: 0.44 0.27 0.02 0.00
-3.0: 0.50 0.31 0.02 0.00
-2.8: 0.46 0.29 0.01 0.00
-2.6: 0.66 0.42 0.01 0.00
-2.4: 0.67 0.44 0.01 0.00
-2.2: 0.60 0.39 0.01 0.00
-2.0: 0.68 0.46 0.01 0.00
-1.8: 0.84 0.58 0.01 0.00
-1.6: 0.89 0.62 0.01 0.00
-1.4: 0.85 0.60 0.01 0.00
-1.2: 0.93 0.66 0.01 0.00
-1.0: 0.95 0.69 0.01 0.00
-0.8: 1.02 0.75 0.01 0.00
-0.6: 0.96 0.71 0.01 0.00
-0.4: 0.87 0.66 0.00 0.00
-0.2: 0.56 0.43 0.00 0.00
0.0: 0.20 0.16 0.00 0.00
0.2: 0.01 0.01 0.00 0.00
2.6: 0.02 0.01 0.00 0.01
2.8: 0.08 0.03 0.00 0.03
3.0: 0.08 0.03 0.00 0.03
3.2: 0.09 0.04 0.00 0.04
3.4: 0.07 0.03 0.00 0.03
3.6: 0.12 0.05 0.00 0.05
3.8: 0.10 0.04 0.00 0.04
4.0: 0.01 0.00 0.00 0.00
4.8: 0.03 0.01 0.00 0.00
5.0: 0.09 0.02 0.00 0.00
5.2: 0.04 0.01 0.00 0.00
5.4: 0.06 0.02 0.00 0.00
5.6: 0.05 0.02 0.00 0.00
5.8: 0.06 0.02 0.00 0.00
6.0: 0.09 0.03 0.00 0.00
6.2: 0.11 0.03 0.00 0.00
6.4: 0.01 0.00 0.00 0.00
7.4: 0.02 0.00 0.00 0.00
7.6: 0.07 0.01 0.00 0.00
7.8: 0.15 0.02 0.00 0.00
8.0: 0.22 0.03 0.00 0.00
8.2: 0.17 0.02 0.00 0.00
8.4: 0.16 0.02 0.00 0.00
8.6: 0.24 0.03 0.01 0.00
8.8: 0.37 0.04 0.01 0.00
9.0: 0.30 0.04 0.01 0.00
9.2: 0.34 0.04 0.02 0.00
9.4: 0.30 0.04 0.02 0.00
9.6: 0.28 0.04 0.02 0.00
9.8: 0.22 0.03 0.01 0.00
10.0: 0.32 0.05 0.02 0.00
10.2: 0.32 0.05 0.02 0.00
10.4: 0.38 0.05 0.04 0.00
10.6: 0.37 0.05 0.03 0.00
10.8: 0.36 0.05 0.04 0.00
11.0: 0.46 0.07 0.05 0.00
11.2: 0.50 0.07 0.05 0.00
11.4: 0.47 0.07 0.05 0.00
11.6: 0.53 0.09 0.05 0.00
11.8: 0.57 0.09 0.06 0.00
12.0: 0.56 0.10 0.05 0.00
12.2: 0.54 0.10 0.05 0.00
12.4: 0.57 0.10 0.05 0.00
12.6: 0.62 0.12 0.06 0.00

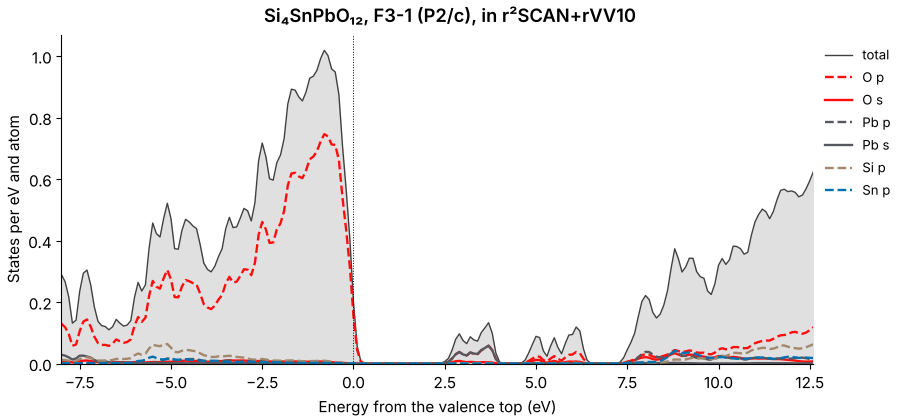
Density of states of F3-1, smeared by 0.1 eV. The gap on the k-mesh is 2.54 eV. The valence top has most weight on O p, and the conduction bottom on Pb s. No bands along a path were calculated for this cell of 36 atoms.

F3-2, an ordering of polymorph F3, has 36 atoms in the cell that was calculated.
Its relaxation, from the learned potential's structure, with the volume in Å³/atom, the pressure in GPa, the largest force in eV/Å and the energy in meV/atom above the last step's:
12.133 +3.01 0.442 +2.91
12.242 -0.19 0.111 +0.41
12.341 -0.38 0.115 +0.58
12.282 +0.12 0.028 0.00
Relaxed:
P21212; a 5.330, b 9.250, c 8.967, α 90.0, β 90.0, γ 90.0
Si 4c 0.844 0.800 0.163
Si 4c 0.347 0.799 0.330
Sn 2a 0.000 0.000 0.863
Pb 2b 0.000 0.500 0.367
O 4c 0.339 0.841 0.504
O 4c 0.847 0.853 0.994
O 4c 0.675 0.121 0.827
O 4c 0.343 0.619 0.316
O 4c 0.403 0.141 0.250
O 4c 0.905 0.147 0.248
Si has 4 O at 1.60–1.66 Å; Sn has 6 O at 1.97–2.13 Å; Pb has 6 O at 2.06–2.27 Å.
By those neighbours, the Si polyhedra share corners with one another and form chains; no two Sn share an anion; no two Pb share an anion. All the bonds between cations and anions together form a three-dimensional network.

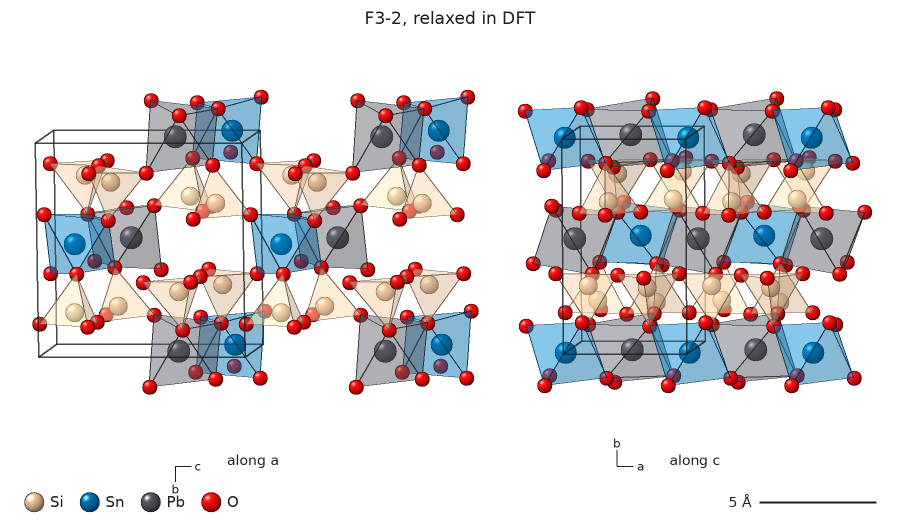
F3-2, relaxed in DFT, seen along a (left) and along c (right), with its conventional cell outlined. Polyhedra are drawn round Si, Sn and Pb.

Volume 12.28 Å³/atom. Energy +18.9 meV/atom above DFT's lowest, where the learned potential had +6.3 above its own lowest of these.
On the final k-mesh, 5×3×3, the largest force is 0.027 eV/Å.
The gap is 2.60 eV, and the smallest direct one 2.63 eV.
The valence top lies at k = (0.000, 0.333, 0.000) in the calculated cell's axes, and is 98% O p. Its inverse masses along x, y and z are 0.65, 0.05 and 0.25 per electron mass.
The conduction bottom lies at k = (0.000, 0.000, 0.000) in the calculated cell's axes, and is 38% Pb s, 35% O p, 15% O s, 4% Sn s and 3% Si s. Its inverse masses along x, y and z are 1.23, 1.61 and 1.48 per electron mass.
The relaxation and the bands in r²SCAN+rVV10 took 1942 s on 16 CPU cores (AMD EPYC).
In our DFT code, on that code's own k-mesh, r²SCAN without rVV10 gives a gap of 2.63 eV and the hybrid with 24.6% exact exchange 4.82 eV. That share is 1/ε∞, with ε∞ = 4.07 from r²SCAN's linear response for F1-1, since this one's own ε∞ wasn't calculated. Adding the shift gives 4.79 eV.
The density of states per eV and atom, smeared by 0.1 eV, against the energy in eV from the valence top. An orbital's share counts only what lies in the atoms' spheres. Energies with no states are left out. Columns: total, O p, Si p, Sn s, Pb s, Pb p.
-8.0: 0.26 0.12 0.01 0.01 0.02 0.00
-7.8: 0.25 0.11 0.01 0.02 0.02 0.00
-7.6: 0.16 0.07 0.01 0.01 0.03 0.00
-7.4: 0.24 0.11 0.02 0.01 0.02 0.00
-7.2: 0.23 0.11 0.02 0.02 0.01 0.00
-7.0: 0.21 0.10 0.02 0.02 0.01 0.00
-6.8: 0.10 0.05 0.01 0.00 0.00 0.00
-6.6: 0.13 0.07 0.01 0.00 0.00 0.00
-6.4: 0.13 0.07 0.01 0.00 0.00 0.00
-6.2: 0.12 0.07 0.02 0.00 0.00 0.00
-6.0: 0.18 0.10 0.02 0.00 0.00 0.00
-5.8: 0.22 0.12 0.03 0.00 0.00 0.00
-5.6: 0.22 0.13 0.03 0.00 0.00 0.00
-5.4: 0.60 0.35 0.09 0.00 0.00 0.01
-5.2: 0.61 0.36 0.08 0.00 0.00 0.01
-5.0: 0.37 0.21 0.04 0.00 0.00 0.01
-4.8: 0.41 0.24 0.04 0.00 0.00 0.01
-4.6: 0.41 0.24 0.04 0.00 0.00 0.01
-4.4: 0.47 0.27 0.04 0.00 0.00 0.01
-4.2: 0.42 0.25 0.04 0.00 0.00 0.01
-4.0: 0.24 0.15 0.02 0.00 0.00 0.01
-3.8: 0.29 0.17 0.02 0.00 0.00 0.01
-3.6: 0.43 0.25 0.02 0.00 0.00 0.01
-3.4: 0.48 0.29 0.03 0.00 0.00 0.01
-3.2: 0.45 0.27 0.02 0.00 0.00 0.00
-3.0: 0.47 0.29 0.02 0.00 0.00 0.00
-2.8: 0.43 0.26 0.01 0.00 0.00 0.01
-2.6: 0.64 0.40 0.01 0.00 0.00 0.01
-2.4: 0.72 0.46 0.01 0.00 0.00 0.01
-2.2: 0.58 0.39 0.01 0.00 0.00 0.00
-2.0: 0.69 0.47 0.01 0.00 0.00 0.01
-1.8: 0.74 0.51 0.01 0.00 0.00 0.00
-1.6: 0.94 0.65 0.01 0.00 0.00 0.00
-1.4: 0.87 0.61 0.01 0.00 0.00 0.00
-1.2: 0.94 0.67 0.01 0.00 0.00 0.00
-1.0: 1.00 0.73 0.01 0.00 0.00 0.00
-0.8: 0.99 0.73 0.01 0.00 0.00 0.00
-0.6: 1.03 0.77 0.01 0.00 0.00 0.00
-0.4: 0.87 0.66 0.00 0.00 0.00 0.00
-0.2: 0.54 0.42 0.00 0.00 0.00 0.00
0.0: 0.20 0.16 0.00 0.00 0.00 0.00
0.2: 0.01 0.01 0.00 0.00 0.00 0.00
2.6: 0.01 0.00 0.00 0.00 0.00 0.00
2.8: 0.04 0.01 0.00 0.00 0.01 0.00
3.0: 0.12 0.05 0.00 0.00 0.04 0.00
3.2: 0.29 0.12 0.01 0.00 0.12 0.00
3.4: 0.10 0.04 0.00 0.00 0.04 0.00
5.4: 0.01 0.00 0.00 0.00 0.00 0.00
5.6: 0.10 0.03 0.00 0.02 0.00 0.00
5.8: 0.28 0.08 0.01 0.08 0.01 0.00
6.0: 0.16 0.05 0.00 0.05 0.00 0.00
6.2: 0.01 0.00 0.00 0.00 0.00 0.00
7.6: 0.06 0.01 0.00 0.00 0.00 0.01
7.8: 0.16 0.02 0.00 0.00 0.00 0.02
8.0: 0.18 0.02 0.00 0.00 0.00 0.03
8.2: 0.18 0.03 0.00 0.00 0.00 0.03
8.4: 0.21 0.03 0.00 0.00 0.00 0.03
8.6: 0.32 0.04 0.01 0.00 0.00 0.05
8.8: 0.30 0.03 0.01 0.00 0.00 0.04
9.0: 0.29 0.03 0.01 0.00 0.00 0.03
9.2: 0.31 0.04 0.01 0.00 0.00 0.03
9.4: 0.27 0.04 0.01 0.00 0.00 0.02
9.6: 0.28 0.04 0.02 0.00 0.00 0.01
9.8: 0.27 0.03 0.02 0.00 0.00 0.01
10.0: 0.27 0.04 0.02 0.00 0.00 0.02
10.2: 0.28 0.04 0.02 0.00 0.00 0.01
10.4: 0.39 0.05 0.04 0.00 0.00 0.01
10.6: 0.43 0.06 0.04 0.00 0.00 0.02
10.8: 0.31 0.05 0.03 0.00 0.00 0.01
11.0: 0.48 0.07 0.05 0.00 0.00 0.02
11.2: 0.52 0.08 0.05 0.00 0.00 0.02
11.4: 0.44 0.07 0.04 0.00 0.00 0.01
11.6: 0.52 0.09 0.05 0.00 0.00 0.01
11.8: 0.61 0.10 0.06 0.00 0.00 0.02
12.0: 0.56 0.10 0.05 0.00 0.00 0.02
12.2: 0.55 0.10 0.05 0.00 0.00 0.01
12.4: 0.60 0.11 0.05 0.00 0.00 0.02
12.6: 0.63 0.12 0.06 0.00 0.00 0.02

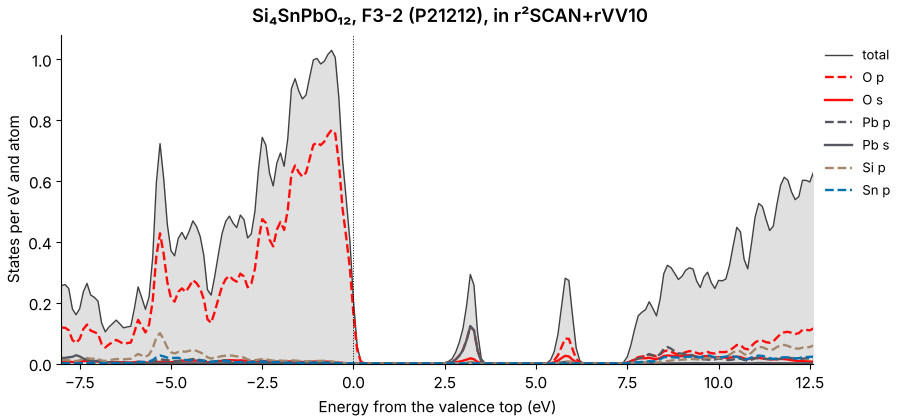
Density of states of F3-2, smeared by 0.1 eV. The gap on the k-mesh is 2.60 eV. The valence top has most weight on O p, and the conduction bottom on Pb s. No bands along a path were calculated for this cell of 36 atoms.

F3-3, an ordering of polymorph F3, has 36 atoms in the cell that was calculated.
Its relaxation, from the learned potential's structure, with the volume in Å³/atom, the pressure in GPa, the largest force in eV/Å and the energy in meV/atom above the last step's:
12.116 +2.97 0.498 +2.88
12.232 -0.01 0.057 +0.17
12.300 -0.23 0.069 +0.21
12.264 +0.03 0.009 0.00
Relaxed:
Pnc2; a 5.330, b 9.269, c 8.937, α 90.0, β 90.0, γ 90.0
Si 4c 0.652 0.302 0.584
Si 4c 0.844 0.795 0.918
Sn 2b 0.500 0.000 0.390
Pb 2a 0.000 0.000 0.621
O 4c 0.159 0.336 0.243
O 4c 0.348 0.855 0.254
O 4c 0.825 0.617 0.928
O 4c 0.344 0.622 0.071
O 4c 0.096 0.647 0.498
O 4c 0.404 0.142 0.999
Si has 4 O at 1.60–1.67 Å; Sn has 6 O at 1.98–2.15 Å; Pb has 6 O at 2.05–2.24 Å.
By those neighbours, the Si polyhedra share corners with one another and form chains; no two Sn share an anion; no two Pb share an anion. All the bonds between cations and anions together form a three-dimensional network.

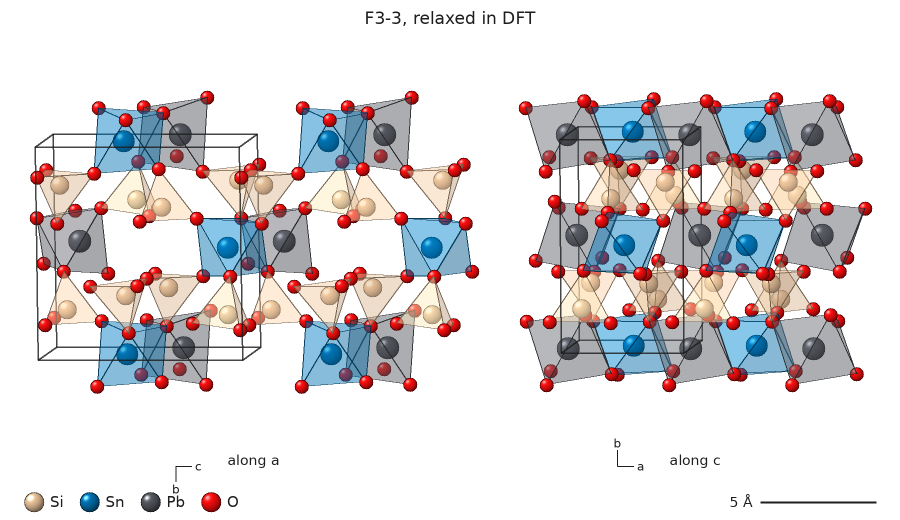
F3-3, relaxed in DFT, seen along a (left) and along c (right), with its conventional cell outlined. Polyhedra are drawn round Si, Sn and Pb.

Volume 12.26 Å³/atom. Energy +20.1 meV/atom above DFT's lowest, where the learned potential had +7.3 above its own lowest of these.
On the final k-mesh, 5×3×3, the largest force is 0.009 eV/Å.
The gap is 2.52 eV, and the smallest direct one 2.54 eV.
The valence top lies at k = (0.000, 0.333, 0.000) in the calculated cell's axes, and is 98% O p. Its inverse masses along x, y and z are 0.66, 0.04 and 0.19 per electron mass.
The conduction bottom lies at k = (0.000, 0.000, 0.000) in the calculated cell's axes, and is 41% Pb s, 34% O p and 14% O s. Its inverse masses along x, y and z are 1.07, 1.94 and 1.81 per electron mass.
The relaxation and the bands in r²SCAN+rVV10 took 1883 s on 16 CPU cores (Intel(R) Xeon(R) Processor).
In our DFT code, on that code's own k-mesh, r²SCAN without rVV10 gives a gap of 2.55 eV and the hybrid with 24.6% exact exchange 4.75 eV. That share is 1/ε∞, with ε∞ = 4.07 from r²SCAN's linear response for F1-1, since this one's own ε∞ wasn't calculated. Adding the shift gives 4.72 eV.
The density of states per eV and atom, smeared by 0.1 eV, against the energy in eV from the valence top. An orbital's share counts only what lies in the atoms' spheres. Energies with no states are left out. Columns: total, O p, Si s, Si p, Pb s, Pb p.
-8.0: 0.35 0.16 0.06 0.02 0.03 0.00
-7.8: 0.20 0.09 0.03 0.01 0.02 0.00
-7.6: 0.15 0.06 0.01 0.01 0.02 0.00
-7.4: 0.22 0.11 0.03 0.01 0.01 0.00
-7.2: 0.26 0.13 0.03 0.02 0.01 0.00
-7.0: 0.18 0.09 0.01 0.01 0.01 0.00
-6.8: 0.11 0.06 0.01 0.01 0.00 0.00
-6.6: 0.13 0.07 0.02 0.01 0.00 0.00
-6.4: 0.13 0.07 0.01 0.01 0.00 0.00
-6.2: 0.11 0.06 0.01 0.01 0.00 0.00
-6.0: 0.18 0.10 0.01 0.02 0.00 0.00
-5.8: 0.22 0.12 0.02 0.03 0.00 0.00
-5.6: 0.22 0.13 0.01 0.03 0.00 0.00
-5.4: 0.57 0.34 0.01 0.08 0.00 0.01
-5.2: 0.61 0.36 0.01 0.08 0.00 0.01
-5.0: 0.35 0.20 0.00 0.04 0.00 0.01
-4.8: 0.43 0.25 0.01 0.04 0.00 0.01
-4.6: 0.46 0.27 0.01 0.04 0.00 0.01
-4.4: 0.46 0.27 0.01 0.04 0.00 0.01
-4.2: 0.40 0.23 0.01 0.03 0.00 0.01
-4.0: 0.23 0.14 0.00 0.02 0.00 0.01
-3.8: 0.30 0.18 0.00 0.02 0.00 0.01
-3.6: 0.41 0.24 0.00 0.02 0.00 0.01
-3.4: 0.50 0.30 0.00 0.03 0.00 0.01
-3.2: 0.47 0.28 0.00 0.03 0.00 0.00
-3.0: 0.44 0.27 0.00 0.02 0.00 0.00
-2.8: 0.43 0.27 0.00 0.01 0.00 0.01
-2.6: 0.65 0.41 0.00 0.01 0.00 0.01
-2.4: 0.70 0.45 0.00 0.01 0.00 0.01
-2.2: 0.57 0.38 0.00 0.01 0.00 0.00
-2.0: 0.68 0.46 0.00 0.01 0.00 0.00
-1.8: 0.79 0.54 0.00 0.01 0.00 0.00
-1.6: 0.93 0.65 0.00 0.01 0.00 0.00
-1.4: 0.87 0.61 0.00 0.01 0.00 0.00
-1.2: 0.88 0.63 0.00 0.01 0.00 0.00
-1.0: 1.04 0.75 0.00 0.01 0.00 0.00
-0.8: 0.98 0.72 0.00 0.01 0.00 0.00
-0.6: 1.03 0.77 0.00 0.01 0.00 0.00
-0.4: 0.88 0.66 0.00 0.00 0.00 0.00
-0.2: 0.55 0.42 0.00 0.00 0.00 0.00
0.0: 0.22 0.17 0.00 0.00 0.00 0.00
0.2: 0.01 0.01 0.00 0.00 0.00 0.00
2.6: 0.01 0.00 0.00 0.00 0.00 0.00
2.8: 0.04 0.01 0.00 0.00 0.02 0.00
3.0: 0.10 0.04 0.00 0.00 0.04 0.00
3.2: 0.12 0.05 0.00 0.00 0.05 0.00
3.4: 0.15 0.06 0.00 0.00 0.06 0.00
3.6: 0.10 0.05 0.00 0.00 0.04 0.00
3.8: 0.03 0.01 0.00 0.00 0.01 0.00
5.2: 0.03 0.01 0.00 0.00 0.00 0.00
5.4: 0.12 0.03 0.00 0.00 0.00 0.00
5.6: 0.12 0.03 0.00 0.00 0.00 0.00
5.8: 0.14 0.04 0.00 0.00 0.00 0.00
6.0: 0.10 0.03 0.00 0.00 0.00 0.00
6.2: 0.03 0.01 0.00 0.00 0.00 0.00
6.4: 0.01 0.00 0.00 0.00 0.00 0.00
7.6: 0.07 0.01 0.00 0.00 0.00 0.01
7.8: 0.17 0.02 0.00 0.00 0.00 0.02
8.0: 0.27 0.04 0.00 0.01 0.00 0.04
8.2: 0.12 0.02 0.00 0.00 0.00 0.02
8.4: 0.26 0.04 0.01 0.00 0.00 0.05
8.6: 0.25 0.03 0.01 0.01 0.00 0.04
8.8: 0.20 0.02 0.01 0.01 0.00 0.02
9.0: 0.36 0.04 0.02 0.02 0.00 0.03
9.2: 0.29 0.04 0.01 0.01 0.00 0.02
9.4: 0.27 0.03 0.01 0.01 0.00 0.02
9.6: 0.32 0.04 0.02 0.02 0.00 0.02
9.8: 0.24 0.03 0.02 0.02 0.00 0.01
10.0: 0.27 0.04 0.02 0.02 0.00 0.01
10.2: 0.32 0.04 0.02 0.02 0.00 0.02
10.4: 0.33 0.05 0.01 0.03 0.00 0.01
10.6: 0.44 0.06 0.01 0.04 0.00 0.02
10.8: 0.34 0.05 0.01 0.03 0.00 0.01
11.0: 0.44 0.06 0.01 0.04 0.00 0.02
11.2: 0.54 0.08 0.01 0.06 0.00 0.02
11.4: 0.45 0.07 0.01 0.05 0.00 0.01
11.6: 0.52 0.08 0.01 0.05 0.00 0.02
11.8: 0.63 0.11 0.01 0.07 0.00 0.02
12.0: 0.52 0.09 0.01 0.05 0.00 0.02
12.2: 0.59 0.11 0.01 0.05 0.00 0.02
12.4: 0.61 0.11 0.02 0.06 0.00 0.02
12.6: 0.63 0.12 0.02 0.06 0.00 0.02

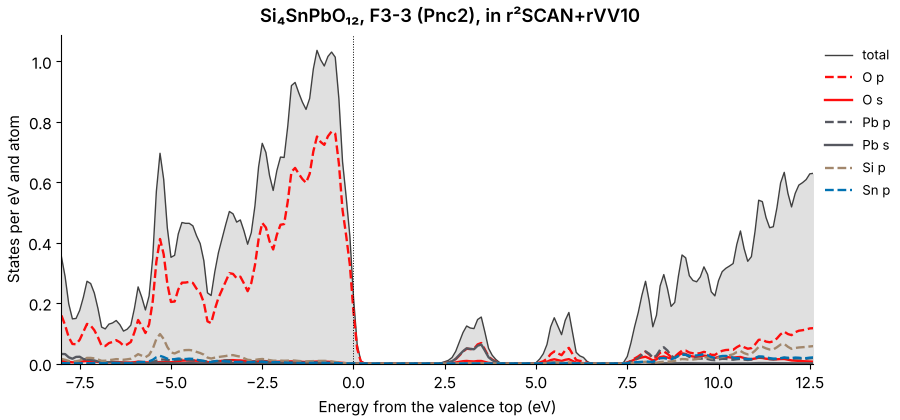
Density of states of F3-3, smeared by 0.1 eV. The gap on the k-mesh is 2.52 eV. The valence top has most weight on O p, and the conduction bottom on Pb s. No bands along a path were calculated for this cell of 36 atoms.

S38, an ordered state, has 54 atoms in the cell that was calculated.
Its relaxation, from the learned potential's structure, with the volume in Å³/atom, the pressure in GPa, the largest force in eV/Å and the energy in meV/atom above the last step's:
9.201 +4.76 0.357 +3.73
9.381 +0.16 0.122 +0.01
9.389 -0.13 0.053 -0.02
9.386 +0.22 0.003 -0.02
9.390 +1.72 0.023 -0.05
9.574 -4.39 0.818 +3.91
9.440 -1.29 0.018 +0.17
9.419 -0.70 0.007 +0.04
9.392 -0.23 0.018 -0.03
9.382 +0.35 0.015 -0.02
9.390 -0.10 0.030 -0.01
9.385 +0.14 0.017 0.00
Relaxed:
P31m; a 4.664, b 4.664, c 26.903, α 90.0, β 90.0, γ 120.0
Si 2b 0.333 0.667 0.091
Si 2b 0.333 0.667 0.253
Si 2b 0.333 0.667 0.415
Si 2b 0.333 0.667 0.577
Si 2b 0.333 0.667 0.746
Si 2b 0.333 0.667 0.919
Sn 1a 0.000 0.000 0.172
Sn 1a 0.000 0.000 0.496
Sn 1a 0.000 0.000 0.334
Pb 1a 0.000 0.000 0.005
Pb 1a 0.000 0.000 0.832
Pb 1a 0.000 0.000 0.661
O 3c 0.000 0.361 0.127
O 3c 0.363 0.000 0.289
O 3c 0.627 0.000 0.055
O 3c 0.637 0.000 0.217
O 3c 0.000 0.363 0.451
O 3c 0.375 0.000 0.613
O 3c 0.637 0.000 0.379
O 3c 0.639 0.000 0.541
O 3c 0.000 0.371 0.782
O 3c 0.000 0.629 0.955
O 3c 0.627 0.000 0.710
O 3c 0.372 0.000 0.882
Si has 6 O at 1.76–1.78 Å; Sn has 6 O at 2.08 Å; Pb has 6 O at 2.18–2.20 Å.
By those neighbours, the Si polyhedra share edges with one another and form sheets; no two Sn share an anion; no two Pb share an anion. All the bonds between cations and anions together form a three-dimensional network.

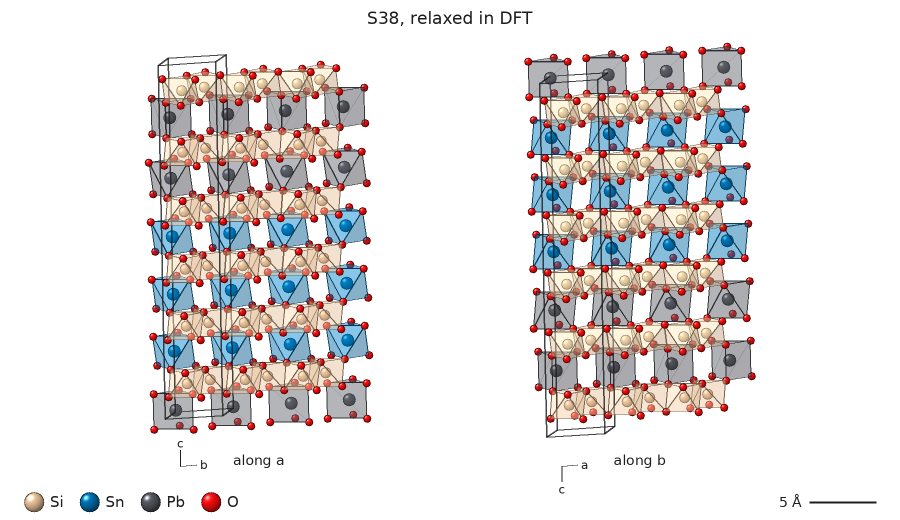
S38, relaxed in DFT, seen along a (left) and along b (right), with its conventional cell outlined. Polyhedra are drawn round Si, Sn and Pb.

Volume 9.39 Å³/atom. Energy +14.8 meV/atom above DFT's lowest, where the learned potential had +18.1 above its own lowest of these.
On the final k-mesh, 6×6×1, the largest force is 0.011 eV/Å.
The gap is 1.55 eV, and the smallest direct one 1.75 eV.
The valence top lies at k = (0.333, 0.000, 0.000) in the calculated cell's axes, and is 98% O p. Its inverse masses along x, y and z are 0.09, 0.12 and 0.66 per electron mass.
The conduction bottom lies at k = (0.000, 0.000, 0.000) in the calculated cell's axes, and is 43% Pb s, 32% O p, 14% O s and 7% Si s. Its inverse masses along x, y and z are 2.51, 2.51 and 0.58 per electron mass.
The relaxation and the bands in r²SCAN+rVV10 took 2824 s on 16 CPU cores (AMD EPYC), not counting earlier runs of it.
In our DFT code, on that code's own k-mesh, r²SCAN without rVV10 gives a gap of 1.57 eV and the hybrid with 24.6% exact exchange 3.64 eV. That share is 1/ε∞, with ε∞ = 4.07 from r²SCAN's linear response for F1-1, since this one's own ε∞ wasn't calculated. Adding the shift gives 3.63 eV.
The density of states per eV and atom, smeared by 0.1 eV, against the energy in eV from the valence top. An orbital's share counts only what lies in the atoms' spheres. Energies with no states are left out. Columns: total, O p, Si s, Si p, Sn p, Pb s, Pb p.
-8.0: 0.26 0.11 0.04 0.01 0.00 0.02 0.00
-7.8: 0.22 0.10 0.04 0.01 0.00 0.01 0.00
-7.6: 0.20 0.09 0.03 0.00 0.00 0.01 0.00
-7.4: 0.20 0.09 0.03 0.00 0.00 0.00 0.00
-7.2: 0.10 0.05 0.02 0.00 0.00 0.00 0.00
-7.0: 0.10 0.05 0.01 0.00 0.00 0.00 0.00
-6.8: 0.25 0.12 0.02 0.01 0.01 0.00 0.00
-6.6: 0.33 0.17 0.03 0.02 0.01 0.00 0.01
-6.4: 0.32 0.17 0.02 0.02 0.01 0.00 0.01
-6.2: 0.45 0.24 0.02 0.04 0.01 0.00 0.01
-6.0: 0.51 0.27 0.01 0.06 0.01 0.00 0.01
-5.8: 0.42 0.23 0.01 0.05 0.00 0.00 0.00
-5.6: 0.42 0.23 0.00 0.05 0.01 0.00 0.00
-5.4: 0.46 0.26 0.00 0.04 0.01 0.00 0.01
-5.2: 0.54 0.30 0.00 0.05 0.01 0.00 0.01
-5.0: 0.51 0.29 0.00 0.04 0.01 0.00 0.01
-4.8: 0.32 0.18 0.00 0.03 0.00 0.00 0.00
-4.6: 0.36 0.20 0.00 0.02 0.01 0.00 0.00
-4.4: 0.43 0.25 0.00 0.03 0.01 0.01 0.01
-4.2: 0.48 0.29 0.00 0.03 0.01 0.01 0.01
-4.0: 0.26 0.15 0.00 0.02 0.00 0.00 0.00
-3.8: 0.33 0.20 0.00 0.02 0.00 0.00 0.00
-3.6: 0.46 0.29 0.00 0.03 0.01 0.01 0.00
-3.4: 0.44 0.28 0.00 0.03 0.01 0.00 0.00
-3.2: 0.58 0.38 0.00 0.03 0.01 0.00 0.01
-3.0: 0.54 0.36 0.00 0.02 0.01 0.00 0.01
-2.8: 0.48 0.32 0.00 0.01 0.01 0.00 0.01
-2.6: 0.50 0.35 0.00 0.01 0.01 0.00 0.01
-2.4: 0.64 0.46 0.00 0.01 0.01 0.00 0.01
-2.2: 0.67 0.49 0.00 0.01 0.00 0.00 0.00
-2.0: 0.71 0.51 0.00 0.01 0.01 0.00 0.01
-1.8: 0.62 0.45 0.00 0.01 0.00 0.00 0.00
-1.6: 0.76 0.56 0.00 0.01 0.00 0.00 0.00
-1.4: 0.78 0.58 0.00 0.01 0.00 0.00 0.00
-1.2: 0.62 0.47 0.00 0.01 0.00 0.00 0.00
-1.0: 0.65 0.49 0.00 0.01 0.00 0.00 0.00
-0.8: 0.63 0.49 0.00 0.01 0.00 0.00 0.00
-0.6: 0.63 0.49 0.00 0.00 0.00 0.00 0.00
-0.4: 0.68 0.53 0.00 0.00 0.00 0.00 0.00
-0.2: 0.72 0.58 0.00 0.00 0.00 0.00 0.00
0.0: 0.23 0.18 0.00 0.00 0.00 0.00 0.00
0.2: 0.01 0.01 0.00 0.00 0.00 0.00 0.00
1.6: 0.01 0.00 0.00 0.00 0.00 0.00 0.00
1.8: 0.01 0.00 0.00 0.00 0.00 0.01 0.00
2.0: 0.05 0.02 0.00 0.00 0.00 0.02 0.00
2.2: 0.05 0.02 0.00 0.00 0.00 0.02 0.00
2.4: 0.06 0.02 0.00 0.00 0.00 0.02 0.00
2.6: 0.14 0.06 0.00 0.00 0.00 0.06 0.00
2.8: 0.06 0.03 0.00 0.00 0.00 0.02 0.00
3.0: 0.07 0.03 0.00 0.00 0.00 0.03 0.00
3.2: 0.11 0.05 0.00 0.00 0.00 0.05 0.00
3.4: 0.01 0.00 0.00 0.00 0.00 0.00 0.00
4.4: 0.01 0.00 0.00 0.00 0.00 0.00 0.00
4.6: 0.03 0.01 0.00 0.00 0.00 0.00 0.00
4.8: 0.03 0.01 0.00 0.00 0.00 0.00 0.00
5.0: 0.08 0.02 0.00 0.00 0.00 0.00 0.00
5.2: 0.10 0.03 0.00 0.00 0.00 0.00 0.00
5.4: 0.15 0.05 0.00 0.00 0.00 0.00 0.00
5.6: 0.09 0.03 0.00 0.00 0.00 0.00 0.00
5.8: 0.05 0.02 0.00 0.00 0.00 0.00 0.00
6.0: 0.01 0.01 0.00 0.00 0.00 0.00 0.00
7.8: 0.03 0.00 0.00 0.00 0.00 0.00 0.01
8.0: 0.12 0.01 0.01 0.00 0.00 0.00 0.03
8.2: 0.19 0.02 0.01 0.01 0.00 0.00 0.06
8.4: 0.25 0.03 0.01 0.01 0.01 0.00 0.07
8.6: 0.18 0.02 0.01 0.00 0.01 0.00 0.04
8.8: 0.26 0.03 0.02 0.01 0.03 0.00 0.04
9.0: 0.27 0.03 0.02 0.01 0.04 0.00 0.04
9.2: 0.23 0.03 0.01 0.01 0.04 0.00 0.03
9.4: 0.30 0.04 0.02 0.01 0.06 0.00 0.03
9.6: 0.27 0.04 0.02 0.01 0.05 0.00 0.03
9.8: 0.29 0.05 0.01 0.01 0.05 0.00 0.04
10.0: 0.26 0.04 0.01 0.01 0.05 0.00 0.04
10.2: 0.26 0.04 0.01 0.01 0.06 0.00 0.02
10.4: 0.25 0.04 0.02 0.01 0.04 0.00 0.03
10.6: 0.26 0.04 0.05 0.01 0.03 0.00 0.02
10.8: 0.33 0.06 0.07 0.01 0.03 0.00 0.01
11.0: 0.37 0.07 0.08 0.01 0.03 0.00 0.01
11.2: 0.40 0.08 0.10 0.01 0.02 0.00 0.01
11.4: 0.27 0.06 0.07 0.01 0.01 0.00 0.00
11.6: 0.28 0.05 0.06 0.01 0.01 0.00 0.00
11.8: 0.19 0.04 0.04 0.01 0.01 0.00 0.00
12.0: 0.12 0.02 0.02 0.01 0.00 0.00 0.00
12.2: 0.20 0.03 0.02 0.02 0.01 0.00 0.00
12.4: 0.30 0.05 0.02 0.03 0.01 0.00 0.01
12.6: 0.23 0.03 0.01 0.03 0.01 0.00 0.01
12.8: 0.29 0.05 0.02 0.03 0.01 0.00 0.01
13.0: 0.36 0.06 0.02 0.04 0.02 0.00 0.01
13.2: 0.44 0.06 0.02 0.05 0.01 0.00 0.01
13.4: 0.28 0.04 0.01 0.03 0.01 0.00 0.01
13.6: 0.29 0.05 0.01 0.04 0.01 0.00 0.01
13.8: 0.32 0.05 0.01 0.04 0.01 0.00 0.01
14.0: 0.37 0.06 0.01 0.05 0.01 0.00 0.01

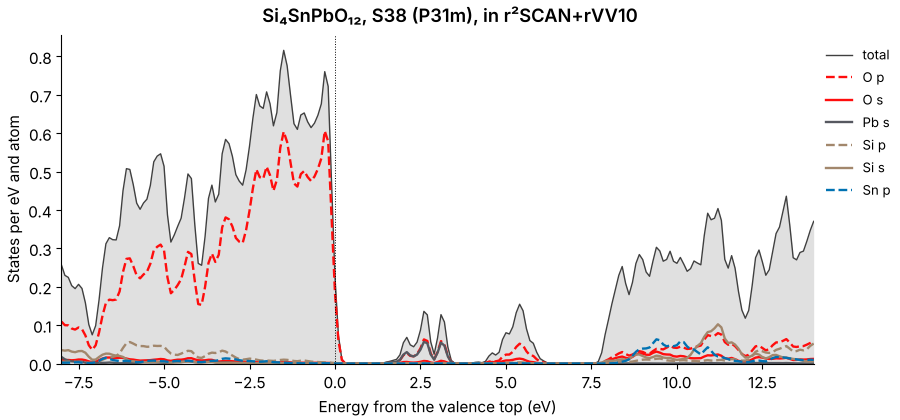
Density of states of S38, smeared by 0.1 eV. The gap on the k-mesh is 1.55 eV. The valence top has most weight on O p, and the conduction bottom on Pb s. No bands along a path were calculated for this cell of 54 atoms.

S63, an ordered state, has 54 atoms in the cell that was calculated.
Its relaxation, from the learned potential's structure, with the volume in Å³/atom, the pressure in GPa, the largest force in eV/Å and the energy in meV/atom above the last step's:
12.243 +2.97 0.456 +2.97
12.332 -0.21 0.129 +0.58
12.429 -0.58 0.141 +0.40
12.389 +0.08 0.041 +0.01
12.375 +0.07 0.029 0.00
Relaxed:
P1; a 5.325, b 8.931, c 14.927, α 107.4, β 98.9, γ 90.4
Si 0.659 0.522 0.528
Si 0.155 0.356 0.532
Si 0.710 0.645 0.804
Si 0.206 0.480 0.805
Si 0.795 0.183 0.872
Si 0.287 0.022 0.869
Si 0.163 0.322 0.134
Si 0.667 0.157 0.136
Si 0.221 0.846 0.199
Si 0.723 0.681 0.200
Si 0.632 0.987 0.463
Si 0.124 0.823 0.459
Sn 0.038 0.115 0.666
Sn 0.966 0.554 0.003
Sn 0.917 0.450 0.333
Pb 0.536 0.884 0.667
Pb 0.467 0.787 0.001
Pb 0.412 0.218 0.332
O 0.210 0.293 0.772
O 0.144 0.206 0.569
O 0.721 0.803 0.774
O 0.650 0.711 0.556
O 0.938 0.475 0.568
O 0.436 0.447 0.566
O 0.430 0.557 0.768
O 0.928 0.530 0.765
O 0.624 0.452 0.410
O 0.108 0.309 0.413
O 0.769 0.691 0.922
O 0.252 0.552 0.923
O 0.673 0.968 0.107
O 0.266 0.859 0.894
O 0.166 0.474 0.099
O 0.778 0.370 0.906
O 0.074 0.137 0.912
O 0.572 0.102 0.907
O 0.887 0.229 0.095
O 0.388 0.209 0.100
O 0.758 0.110 0.754
O 0.237 0.983 0.751
O 0.202 0.371 0.253
O 0.722 0.229 0.254
O 0.109 0.635 0.427
O 0.718 0.530 0.236
O 0.623 0.152 0.440
O 0.210 0.034 0.227
O 0.501 0.797 0.234
O 0.003 0.771 0.238
O 0.361 0.889 0.423
O 0.860 0.887 0.420
O 0.163 0.774 0.081
O 0.680 0.632 0.082
O 0.177 0.901 0.577
O 0.694 0.028 0.580
Si has 4 O at 1.60–1.67 Å; Sn has 6 O at 1.97–2.18 Å; Pb has 6 O at 2.05–2.31 Å.
By those neighbours, the Si polyhedra share corners with one another and form chains; no two Sn share an anion; no two Pb share an anion. All the bonds between cations and anions together form a three-dimensional network.

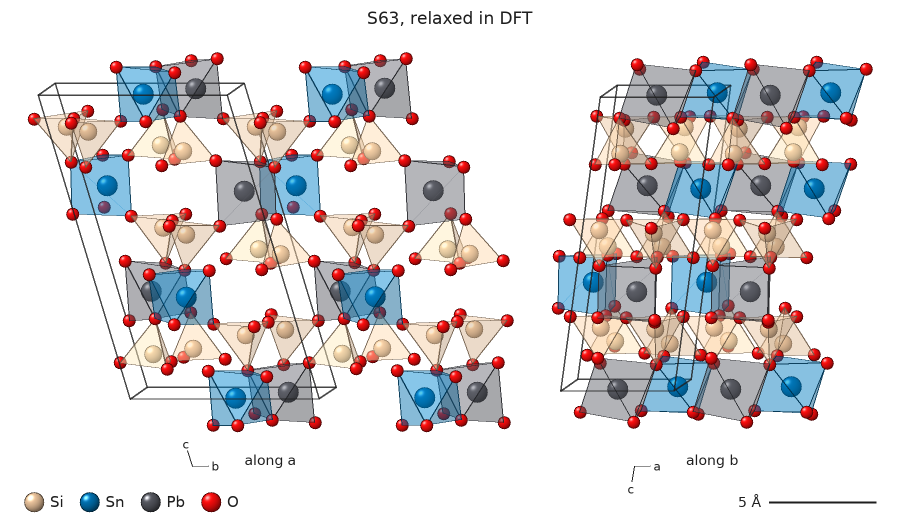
S63, relaxed in DFT, seen along a (left) and along b (right), with its conventional cell outlined. Polyhedra are drawn round Si, Sn and Pb.

Volume 12.38 Å³/atom. Energy +42.9 meV/atom above DFT's lowest, where the learned potential had +31.3 above its own lowest of these.
On the final k-mesh, 5×3×2, the largest force is 0.028 eV/Å.
The gap is 2.29 eV, and the smallest direct one 2.31 eV.
The valence top lies at k = (0.000, 0.333, 0.000) in the calculated cell's axes, and is 98% O p. Its inverse masses along x, y and z are 0.50, 0.16 and 0.06 per electron mass.
The conduction bottom lies at k = (0.000, 0.000, 0.000) in the calculated cell's axes, and is 38% Pb s, 37% O p, 13% O s and 4% Sn s. Its inverse masses along x, y and z are 1.24, 1.39 and 1.44 per electron mass.
The relaxation and the bands in r²SCAN+rVV10 took 4733 s on 16 CPU cores (Intel(R) Xeon(R) Processor).
In our DFT code, on that code's own k-mesh, r²SCAN without rVV10 gives a gap of 2.31 eV and the hybrid with 24.6% exact exchange 4.48 eV. That share is 1/ε∞, with ε∞ = 4.07 from r²SCAN's linear response for F1-1, since this one's own ε∞ wasn't calculated. Adding the shift gives 4.45 eV.
The density of states per eV and atom, smeared by 0.1 eV, against the energy in eV from the valence top. An orbital's share counts only what lies in the atoms' spheres. Energies with no states are left out. Columns: total, O p, Si s, Si p, Pb s.
-8.0: 0.31 0.14 0.05 0.01 0.02
-7.8: 0.22 0.10 0.03 0.01 0.02
-7.6: 0.16 0.07 0.02 0.01 0.02
-7.4: 0.25 0.12 0.03 0.02 0.02
-7.2: 0.27 0.13 0.03 0.02 0.01
-7.0: 0.18 0.09 0.01 0.01 0.01
-6.8: 0.09 0.05 0.01 0.01 0.00
-6.6: 0.12 0.06 0.01 0.01 0.00
-6.4: 0.14 0.07 0.02 0.01 0.00
-6.2: 0.12 0.07 0.01 0.01 0.00
-6.0: 0.17 0.09 0.01 0.02 0.00
-5.8: 0.23 0.13 0.02 0.03 0.00
-5.6: 0.31 0.18 0.01 0.04 0.00
-5.4: 0.57 0.34 0.01 0.08 0.00
-5.2: 0.52 0.31 0.01 0.07 0.00
-5.0: 0.36 0.21 0.01 0.04 0.00
-4.8: 0.43 0.25 0.01 0.04 0.00
-4.6: 0.45 0.26 0.01 0.04 0.00
-4.4: 0.42 0.24 0.01 0.04 0.00
-4.2: 0.39 0.23 0.00 0.03 0.00
-4.0: 0.30 0.18 0.00 0.02 0.00
-3.8: 0.31 0.18 0.00 0.02 0.00
-3.6: 0.42 0.25 0.00 0.02 0.00
-3.4: 0.49 0.29 0.00 0.03 0.00
-3.2: 0.51 0.30 0.00 0.03 0.00
-3.0: 0.45 0.27 0.00 0.02 0.00
-2.8: 0.43 0.27 0.00 0.01 0.00
-2.6: 0.52 0.33 0.00 0.01 0.00
-2.4: 0.68 0.44 0.00 0.01 0.00
-2.2: 0.68 0.45 0.00 0.01 0.00
-2.0: 0.68 0.46 0.00 0.01 0.00
-1.8: 0.80 0.55 0.00 0.01 0.00
-1.6: 0.94 0.66 0.00 0.01 0.00
-1.4: 0.93 0.66 0.00 0.01 0.00
-1.2: 0.91 0.66 0.00 0.01 0.00
-1.0: 1.04 0.76 0.00 0.01 0.00
-0.8: 0.94 0.69 0.00 0.01 0.00
-0.6: 0.87 0.65 0.00 0.01 0.00
-0.4: 0.84 0.63 0.00 0.00 0.00
-0.2: 0.64 0.49 0.00 0.00 0.00
0.0: 0.23 0.18 0.00 0.00 0.00
0.2: 0.01 0.01 0.00 0.00 0.00
2.4: 0.03 0.01 0.00 0.00 0.01
2.6: 0.08 0.03 0.00 0.00 0.03
2.8: 0.07 0.03 0.00 0.00 0.03
3.0: 0.06 0.02 0.00 0.00 0.02
3.2: 0.13 0.05 0.00 0.00 0.05
3.4: 0.17 0.07 0.00 0.00 0.07
3.6: 0.02 0.01 0.00 0.00 0.01
4.8: 0.11 0.03 0.00 0.00 0.00
5.0: 0.06 0.02 0.00 0.00 0.00
5.6: 0.09 0.03 0.00 0.00 0.00
5.8: 0.12 0.04 0.00 0.00 0.00
6.0: 0.14 0.04 0.00 0.00 0.00
6.2: 0.02 0.00 0.00 0.00 0.00
7.0: 0.07 0.01 0.00 0.00 0.00
7.2: 0.11 0.02 0.00 0.00 0.00
7.4: 0.04 0.01 0.00 0.00 0.00
7.6: 0.14 0.02 0.00 0.00 0.00
7.8: 0.13 0.02 0.00 0.00 0.00
8.0: 0.22 0.03 0.01 0.01 0.00
8.2: 0.18 0.02 0.00 0.00 0.00
8.4: 0.19 0.03 0.01 0.00 0.00
8.6: 0.24 0.03 0.01 0.01 0.00
8.8: 0.25 0.03 0.01 0.01 0.00
9.0: 0.25 0.03 0.01 0.01 0.00
9.2: 0.27 0.03 0.01 0.01 0.00
9.4: 0.25 0.03 0.01 0.01 0.00
9.6: 0.28 0.04 0.02 0.02 0.00
9.8: 0.37 0.05 0.02 0.03 0.00
10.0: 0.30 0.04 0.02 0.02 0.00
10.2: 0.27 0.03 0.01 0.02 0.00
10.4: 0.34 0.05 0.01 0.03 0.00
10.6: 0.42 0.06 0.01 0.04 0.00
10.8: 0.39 0.06 0.01 0.03 0.00
11.0: 0.41 0.06 0.01 0.04 0.00
11.2: 0.41 0.06 0.01 0.04 0.00
11.4: 0.46 0.07 0.01 0.05 0.00
11.6: 0.50 0.08 0.01 0.05 0.00
11.8: 0.55 0.10 0.01 0.06 0.00
12.0: 0.52 0.09 0.01 0.05 0.00
12.2: 0.49 0.09 0.01 0.04 0.00
12.4: 0.51 0.09 0.01 0.05 0.00

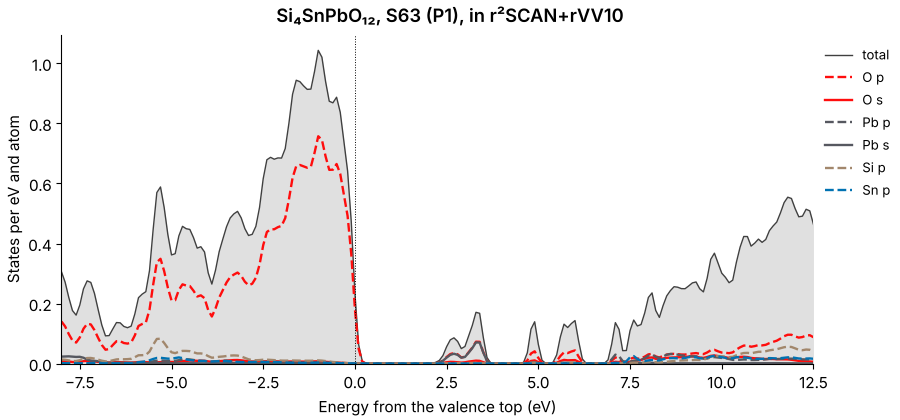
Density of states of S63, smeared by 0.1 eV. The gap on the k-mesh is 2.29 eV. The valence top has most weight on O p, and the conduction bottom on Pb s. No bands along a path were calculated for this cell of 54 atoms.
